# Photoelasticity: K12Mg4Zn3Sn5F36, polymorph S57

The nominal charges in K12Mg4Zn3Sn5F36 are K +1, Mg +2, Zn +2, Sn +2 and F -1.

The modes are from r²SCAN+rVV10, and the response to a field from r²SCAN, in our DFT code.

A strain changes the refractive indices. The photoelastic tensor p is the slope of the inverse of ε∞ against the strain.

The relaxed cell was strained in each of the six ways, in both senses, with the atoms held at their fractional places. The stress in GPa, positive in tension, and the forces in eV/Å are from r²SCAN+rVV10 on a mesh of 4×3×3 k-points. ε∞ is from r²SCAN on a mesh of 3×2×2. Shears are engineering strains, and tensors are listed as xx, yy, zz, yz, xz and xy. Our DFT code returned:

```
strain xx +1%
stress 1.1828 0.4783 0.4117 0.0321 -0.0015 0.0221
ε∞ 2.414149 2.453635 2.511016 0.000076 -0.090292 0.008753
F1 0.00658 -0.00743 -0.00565
F2 -0.00182 0.00451 -0.01065
F3 -0.00084 -0.01298 0.01106
F4 -0.00476 0.00657 -0.00079
F5 0.00004 0.00072 0.00052
F6 -0.00500 0.00119 0.00045
F7 -0.00440 -0.00140 -0.01863
F8 -0.00548 0.00709 0.01051
F9 -0.04444 -0.01611 -0.02492
F10 0.05703 0.01980 0.00370
F11 0.03753 0.04286 -0.00868
F12 0.02264 -0.00688 0.00493
F13 0.12533 0.00686 0.01014
F14 -0.06996 -0.04692 -0.02799
F15 0.06590 0.03747 0.03648
F16 0.01407 -0.00972 0.00053
F17 -0.00123 -0.01503 0.02438
F18 0.02097 -0.01582 0.02279
F19 0.06081 -0.00392 -0.02238
F20 -0.03622 0.00164 0.03622
F21 -0.00103 -0.00390 0.00136
F22 -0.06072 -0.04775 0.00284
F23 -0.03540 -0.01287 0.00319
F24 -0.06466 -0.03947 -0.03541
F25 -0.00116 0.00534 -0.00860
F26 -0.00638 0.00234 0.01234
F27 -0.00873 0.00185 0.01400
F28 0.07674 0.05408 0.03692
F29 0.01911 0.00835 -0.01005
F30 0.00355 0.00945 -0.01477
F31 0.00814 -0.00423 -0.00373
F32 0.00379 0.01774 -0.02258
F33 0.03290 -0.00347 -0.00235
F34 0.00780 0.01482 -0.00168
F35 -0.01805 -0.01807 -0.00283
F36 -0.02198 0.01156 -0.00716
Mg1 -0.01014 -0.00705 0.00051
Mg2 0.00184 0.00000 -0.00304
Mg3 -0.01831 -0.00633 0.01628
Mg4 -0.00716 0.00624 -0.00009
K1 0.02671 -0.00498 -0.00199
K2 0.02330 -0.00409 0.00586
K3 0.00787 0.00466 0.00343
K4 -0.02912 0.00439 0.00168
K5 -0.00001 -0.00330 -0.00322
K6 -0.00629 0.00982 -0.00020
K7 -0.01776 -0.00655 -0.01306
K8 0.02010 0.00001 0.00850
K9 -0.00106 -0.00023 0.00272
K10 0.00625 -0.00215 -0.00282
K11 0.00018 0.00018 0.00116
K12 -0.00344 0.00279 0.00525
Zn1 -0.01831 0.01071 -0.04068
Zn2 0.01407 0.01481 0.00232
Zn3 0.01206 0.01022 0.00645
Sn1 -0.14359 -0.00656 0.00790
Sn2 -0.13881 0.00145 -0.08183
Sn3 0.10563 -0.00680 0.08867
Sn4 -0.10933 0.02057 -0.08825
Sn5 0.11465 -0.02607 0.08055

strain xx -1%
stress -1.2494 -0.5165 -0.4367 -0.0355 0.0002 -0.0257
ε∞ 2.424830 2.469404 2.529735 -0.000773 -0.091739 0.010006
F1 -0.00664 0.00737 0.00735
F2 0.00166 -0.00523 0.01078
F3 0.00191 0.01433 -0.00988
F4 0.00627 -0.00782 0.00186
F5 0.00039 -0.00048 -0.00033
F6 0.00470 -0.00140 -0.00068
F7 0.00347 0.00195 0.01891
F8 0.00518 -0.00782 -0.01135
F9 0.04493 0.01557 0.02701
F10 -0.05689 -0.01976 -0.00487
F11 -0.03904 -0.04385 0.00741
F12 -0.02275 0.00830 -0.00533
F13 -0.12775 -0.01009 -0.00661
F14 0.07417 0.05185 0.02878
F15 -0.06874 -0.04192 -0.03755
F16 -0.01540 0.01039 -0.00212
F17 0.00111 0.01669 -0.02217
F18 -0.02154 0.01550 -0.02107
F19 -0.06200 0.00216 0.01812
F20 0.03887 -0.00244 -0.03787
F21 0.00095 0.00372 -0.00023
F22 0.06284 0.05029 -0.00348
F23 0.03666 0.01317 -0.00323
F24 0.06846 0.04330 0.03739
F25 0.00065 -0.00559 0.00915
F26 0.00675 -0.00381 -0.01580
F27 0.00973 -0.00243 -0.01476
F28 -0.08205 -0.06176 -0.04026
F29 -0.02009 -0.01004 0.00996
F30 -0.00310 -0.01136 0.01747
F31 -0.00774 0.00461 0.00423
F32 -0.00406 -0.01976 0.02240
F33 -0.03338 0.00308 0.00302
F34 -0.00835 -0.01558 0.00123
F35 0.02017 0.02304 0.00138
F36 0.02165 -0.01257 0.00727
Mg1 0.00991 0.00601 -0.00170
Mg2 -0.00212 -0.00038 0.00320
Mg3 0.01615 0.01004 -0.02171
Mg4 0.00772 -0.00736 0.00216
K1 -0.02836 0.00543 0.00119
K2 -0.02616 0.00462 -0.00671
K3 -0.00582 -0.00547 -0.00133
K4 0.03068 -0.00467 -0.00100
K5 0.00087 0.00421 0.00306
K6 0.00729 -0.00961 0.00014
K7 0.01741 0.00523 0.01569
K8 -0.02039 0.00130 -0.00917
K9 0.00001 -0.00008 -0.00231
K10 -0.00658 0.00150 0.00231
K11 -0.00040 -0.00069 -0.00021
K12 0.00446 -0.00359 -0.00476
Zn1 0.01339 -0.01330 0.04513
Zn2 -0.01520 -0.01195 -0.00308
Zn3 -0.01288 -0.01129 -0.00631
Sn1 0.14697 0.01333 -0.00973
Sn2 0.14885 0.00063 0.08275
Sn3 -0.11150 0.00810 -0.08742
Sn4 0.11500 -0.02058 0.08845
Sn5 -0.12029 0.02693 -0.08520

strain yy +1%
stress 0.4802 1.2287 0.4512 -0.0103 -0.0066 0.0527
ε∞ 2.410627 2.455989 2.510845 -0.000981 -0.089443 0.009739
F1 0.00667 -0.03536 0.02108
F2 -0.00967 -0.00386 -0.00809
F3 0.01390 -0.00455 0.02351
F4 -0.00353 -0.00049 -0.00364
F5 0.00146 -0.00421 -0.00209
F6 -0.00168 -0.00618 0.00046
F7 0.00606 -0.00939 -0.02579
F8 -0.01279 0.00327 0.01744
F9 -0.02770 -0.06637 -0.01315
F10 0.04786 0.08377 -0.00118
F11 0.06037 0.11464 0.00022
F12 0.01886 0.02659 0.01139
F13 0.04587 -0.00334 0.00280
F14 -0.04817 -0.05453 -0.02460
F15 0.05433 0.05915 0.02892
F16 0.00734 -0.03610 0.02264
F17 0.00641 -0.01716 0.01723
F18 0.02712 -0.07483 0.01999
F19 0.02270 -0.00426 -0.01388
F20 -0.01205 0.00538 0.03045
F21 0.00108 -0.00039 -0.00009
F22 -0.05264 -0.08452 -0.00074
F23 -0.03782 -0.05635 -0.00678
F24 -0.05035 -0.05357 -0.02817
F25 -0.00910 0.00325 -0.01387
F26 0.00159 0.03986 -0.00432
F27 0.00267 0.03036 -0.01003
F28 0.05331 0.05411 0.02538
F29 -0.00277 0.00126 -0.00934
F30 0.01161 0.01105 -0.01057
F31 0.00320 0.00035 0.00591
F32 -0.00964 0.01343 -0.01553
F33 0.03324 0.05060 0.00704
F34 0.00837 0.00315 0.00008
F35 -0.01165 -0.00012 -0.01867
F36 -0.02052 -0.02643 -0.01083
Mg1 -0.01145 -0.01433 -0.00049
Mg2 0.00076 0.00383 -0.00207
Mg3 0.00085 -0.01895 -0.00704
Mg4 -0.00790 -0.01029 -0.00230
K1 0.00103 0.00442 -0.00489
K2 -0.00004 0.01478 -0.01682
K3 -0.00775 0.00478 0.00148
K4 -0.00142 -0.00615 0.00507
K5 0.00791 0.00029 -0.00540
K6 0.00836 -0.00788 -0.00013
K7 -0.00122 -0.00816 0.01238
K8 -0.00534 -0.00079 -0.00882
K9 -0.00024 0.00368 0.00150
K10 -0.00438 -0.00645 0.00563
K11 -0.00754 0.00505 0.00932
K12 0.00375 0.01232 -0.01145
Zn1 -0.04726 -0.00691 -0.02689
Zn2 0.01442 0.01080 0.00655
Zn3 0.02738 0.03109 0.00236
Sn1 -0.08856 0.02587 0.04503
Sn2 -0.07802 0.06609 -0.08433
Sn3 0.07427 -0.05255 0.07737
Sn4 -0.06824 0.08171 -0.08055
Sn5 0.06668 -0.09042 0.07094

strain yy -1%
stress -0.5147 -1.3188 -0.4746 0.0176 0.0077 -0.0698
ε∞ 2.428293 2.467180 2.529867 0.000476 -0.092566 0.008872
F1 -0.00737 0.03705 -0.02254
F2 0.00987 0.00380 0.00762
F3 -0.01375 0.00518 -0.02334
F4 0.00456 -0.00021 0.00481
F5 -0.00108 0.00496 0.00254
F6 0.00150 0.00705 -0.00072
F7 -0.00774 0.01023 0.02668
F8 0.01309 -0.00377 -0.01913
F9 0.03068 0.06841 0.01437
F10 -0.05123 -0.08720 0.00017
F11 -0.06813 -0.12000 -0.00204
F12 -0.02010 -0.02725 -0.01273
F13 -0.04339 0.00195 -0.00075
F14 0.05090 0.05403 0.02474
F15 -0.05634 -0.05996 -0.02875
F16 -0.00882 0.03759 -0.02644
F17 -0.00816 0.01696 -0.01438
F18 -0.03256 0.07786 -0.01703
F19 -0.02355 0.00438 0.01104
F20 0.01293 -0.00549 -0.03066
F21 -0.00065 0.00094 0.00122
F22 0.05834 0.08743 0.00057
F23 0.04215 0.05994 0.00748
F24 0.05312 0.05311 0.02901
F25 0.00898 -0.00335 0.01451
F26 -0.00109 -0.04405 0.00315
F27 -0.00172 -0.03225 0.01236
F28 -0.05577 -0.05453 -0.02708
F29 0.00377 -0.00200 0.00855
F30 -0.01151 -0.01411 0.01329
F31 -0.00279 -0.00079 -0.00651
F32 0.01091 -0.01269 0.01496
F33 -0.03605 -0.05385 -0.00699
F34 -0.00956 -0.00377 -0.00063
F35 0.01254 0.00016 0.01827
F36 0.02135 0.02820 0.01178
Mg1 0.01255 0.01370 -0.00042
Mg2 -0.00112 -0.00453 0.00202
Mg3 -0.00314 0.02215 0.00359
Mg4 0.00878 0.01012 0.00437
K1 -0.00040 -0.00320 0.00344
K2 -0.00085 -0.01562 0.01729
K3 0.01196 -0.00445 -0.00046
K4 0.00056 0.00517 -0.00384
K5 -0.00851 -0.00070 0.00627
K6 -0.00890 0.00906 -0.00033
K7 -0.00099 0.00665 -0.01112
K8 0.00777 0.00239 0.00872
K9 -0.00086 -0.00451 -0.00092
K10 0.00531 0.00684 -0.00701
K11 0.00828 -0.00559 -0.00944
K12 -0.00382 -0.01436 0.01359
Zn1 0.04842 0.00983 0.02939
Zn2 -0.01703 -0.00706 -0.00728
Zn3 -0.03034 -0.03348 -0.00201
Sn1 0.09041 -0.02404 -0.04758
Sn2 0.08413 -0.07043 0.08424
Sn3 -0.07750 0.05828 -0.07532
Sn4 0.07179 -0.08759 0.07998
Sn5 -0.06982 0.09739 -0.07502

strain zz +1%
stress 0.4107 0.4481 1.1920 0.0127 -0.0066 -0.0122
ε∞ 2.410247 2.452832 2.514142 0.000603 -0.089078 0.007920
F1 0.00096 -0.01184 0.03352
F2 -0.00716 0.00163 -0.00766
F3 0.01182 -0.01605 0.00496
F4 0.00026 -0.00187 0.00746
F5 0.00126 -0.00223 -0.00104
F6 0.00015 -0.00377 -0.00630
F7 0.01909 -0.01790 -0.02675
F8 -0.01519 0.00854 0.01294
F9 -0.00971 -0.01422 -0.03356
F10 0.00687 0.00731 0.01140
F11 0.01587 0.02835 0.01470
F12 0.00025 -0.00452 0.00276
F13 0.05583 -0.00519 0.00877
F14 -0.02032 -0.01415 -0.01804
F15 0.02031 0.01066 0.00273
F16 0.00754 -0.00971 0.02866
F17 0.01874 -0.03248 0.03025
F18 0.01447 -0.02825 0.04731
F19 0.06454 -0.00042 0.00373
F20 0.00409 -0.00891 -0.01346
F21 -0.00094 0.00220 0.00635
F22 -0.02128 -0.02725 -0.01373
F23 -0.01043 -0.01403 -0.00604
F24 -0.01843 -0.00893 0.00299
F25 -0.00112 0.00104 0.01100
F26 0.00681 0.00711 -0.04102
F27 0.00483 0.00362 -0.02615
F28 0.02052 0.01033 -0.00572
F29 -0.01061 0.01495 -0.00046
F30 0.00753 -0.00136 0.00314
F31 0.00862 -0.00228 -0.00583
F32 -0.02474 0.03329 -0.03166
F33 0.00361 0.00051 0.00165
F34 0.01152 0.01613 0.00087
F35 -0.00700 -0.00492 0.00096
F36 0.00025 0.00310 -0.00177
Mg1 0.00018 0.00018 -0.00458
Mg2 0.00106 -0.00181 -0.00365
Mg3 0.01744 0.03401 -0.01519
Mg4 -0.00782 0.00869 -0.00897
K1 0.00979 0.01325 -0.00151
K2 0.01162 0.00921 0.01616
K3 0.00929 0.00885 0.01059
K4 -0.00973 -0.01316 -0.00144
K5 -0.00847 -0.00565 -0.01987
K6 0.00057 0.00496 0.00177
K7 -0.01413 -0.01586 -0.00267
K8 0.01882 0.00902 0.02165
K9 -0.00057 0.00072 -0.00694
K10 0.00038 -0.00330 -0.00735
K11 -0.00035 0.00012 -0.00415
K12 0.00176 0.00431 0.00961
Zn1 -0.04643 0.03679 -0.04637
Zn2 -0.00406 0.00383 0.00813
Zn3 0.00217 -0.00048 0.01015
Sn1 -0.12874 -0.03186 0.00327
Sn2 -0.06866 0.05728 -0.10191
Sn3 0.05676 -0.03222 0.15771
Sn4 -0.04366 0.04616 -0.14097
Sn5 0.04395 -0.05152 0.12927

strain zz -1%
stress -0.4377 -0.4775 -1.2845 -0.0117 0.0115 0.0187
ε∞ 2.428714 2.470300 2.526414 -0.001240 -0.092924 0.010840
F1 -0.00087 0.01324 -0.03521
F2 0.00763 -0.00227 0.00741
F3 -0.01146 0.01789 -0.00331
F4 0.00020 0.00141 -0.00713
F5 -0.00099 0.00280 0.00185
F6 -0.00082 0.00403 0.00736
F7 -0.02223 0.01994 0.02819
F8 0.01600 -0.00995 -0.01448
F9 0.01006 0.01190 0.04021
F10 -0.00514 -0.00544 -0.01335
F11 -0.01720 -0.02689 -0.01826
F12 0.00003 0.00621 -0.00273
F13 -0.05571 0.00528 -0.00753
F14 0.02238 0.01431 0.01528
F15 -0.02111 -0.01068 0.00246
F16 -0.00832 0.01035 -0.03045
F17 -0.01684 0.03230 -0.03457
F18 -0.01322 0.02596 -0.05180
F19 -0.07131 0.00191 -0.00469
F20 -0.00202 0.00812 0.01457
F21 0.00134 -0.00217 -0.00561
F22 0.02215 0.02660 0.01484
F23 0.01105 0.01312 0.00650
F24 0.02022 0.00797 -0.00751
F25 0.00065 -0.00095 -0.01155
F26 -0.00649 -0.01134 0.04228
F27 -0.00528 -0.00447 0.02693
F28 -0.02193 -0.01108 0.00958
F29 0.00963 -0.01555 0.00125
F30 -0.00718 -0.00051 -0.00132
F31 -0.00814 0.00200 0.00488
F32 0.02267 -0.03285 0.03885
F33 -0.00330 -0.00007 -0.00089
F34 -0.01227 -0.01689 -0.00147
F35 0.00818 0.00745 -0.00468
F36 -0.00099 -0.00399 0.00122
Mg1 0.00047 -0.00259 0.00359
Mg2 -0.00146 0.00143 0.00336
Mg3 -0.01891 -0.03291 0.01195
Mg4 0.00836 -0.01016 0.01052
K1 -0.01030 -0.01384 -0.00017
K2 -0.01366 -0.01022 -0.01872
K3 -0.00655 -0.00980 -0.01007
K4 0.01007 0.01372 0.00264
K5 0.00905 0.00688 0.02141
K6 -0.00028 -0.00398 -0.00215
K7 0.01316 0.01578 0.00550
K8 -0.01839 -0.00965 -0.02411
K9 -0.00058 -0.00103 0.00870
K10 0.00003 0.00259 0.00667
K11 0.00017 -0.00105 0.00613
K12 -0.00132 -0.00474 -0.00893
Zn1 0.04681 -0.04169 0.05007
Zn2 0.00258 0.00107 -0.00944
Zn3 -0.00314 0.00062 -0.00870
Sn1 0.12922 0.04061 -0.00572
Sn2 0.07286 -0.05979 0.10666
Sn3 -0.05762 0.03493 -0.16329
Sn4 0.04411 -0.04841 0.14689
Sn5 -0.04409 0.05458 -0.14033

strain yz +2%
stress 0.0547 -0.0476 0.0040 0.7776 -0.0210 0.0018
ε∞ 2.420489 2.461172 2.524738 0.001274 -0.093297 0.011064
F1 -0.00407 0.04602 -0.02677
F2 -0.00474 0.01922 -0.00946
F3 -0.02174 0.02090 -0.01784
F4 0.01178 -0.00899 -0.00094
F5 0.00193 -0.00316 -0.00409
F6 0.00405 0.00438 -0.00747
F7 0.00949 -0.00889 -0.02142
F8 -0.00566 0.00468 -0.00020
F9 -0.00588 -0.00705 -0.05305
F10 0.00751 0.00739 0.04472
F11 -0.00772 0.01114 0.02232
F12 -0.00050 -0.00314 0.02354
F13 -0.05198 0.01157 -0.00887
F14 -0.02805 -0.03021 -0.04401
F15 0.03098 0.01126 0.02857
F16 -0.00882 0.05140 -0.01858
F17 0.01393 -0.02610 0.02066
F18 -0.00224 -0.00655 0.00212
F19 0.03434 -0.00411 -0.02539
F20 0.00015 0.01839 0.03371
F21 0.00112 -0.00625 -0.00107
F22 -0.00090 -0.00748 -0.02647
F23 0.00355 -0.00500 -0.02451
F24 -0.02743 -0.01617 -0.02815
F25 -0.00675 0.00548 -0.00901
F26 0.01151 -0.05233 0.02560
F27 0.00173 -0.06136 0.01962
F28 0.03150 0.01840 0.02873
F29 -0.00363 -0.01086 -0.03101
F30 -0.00819 0.01985 0.00670
F31 0.00001 0.00711 0.00470
F32 -0.01491 0.02272 -0.02733
F33 -0.00131 0.00234 0.03372
F34 -0.00116 0.00587 -0.00337
F35 -0.01553 -0.03348 -0.00193
F36 -0.00098 0.00306 -0.02616
Mg1 -0.00610 -0.01647 -0.00794
Mg2 0.00489 -0.00317 -0.00205
Mg3 -0.05500 -0.00490 0.06693
Mg4 0.00227 -0.01051 0.01164
K1 0.01182 -0.00964 0.01602
K2 0.00391 -0.03329 0.02032
K3 -0.00662 -0.00301 0.01135
K4 -0.01795 0.00504 -0.01379
K5 0.00537 -0.00881 -0.00411
K6 0.00104 0.00879 0.00130
K7 -0.01350 0.02368 -0.01835
K8 0.01672 -0.01823 0.01294
K9 -0.00018 -0.00246 0.00335
K10 0.00050 0.01033 0.00086
K11 0.00460 0.01104 -0.00153
K12 0.00233 -0.02134 0.00331
Zn1 0.06889 -0.04391 0.06413
Zn2 0.00663 0.00505 -0.01178
Zn3 0.00140 0.00883 0.00115
Sn1 0.00856 0.09200 -0.08580
Sn2 -0.02693 -0.07481 0.04910
Sn3 0.02898 0.08804 0.01432
Sn4 -0.01721 -0.07130 0.00749
Sn5 0.03417 0.06905 -0.01663

strain yz -2%
stress -0.0802 0.0074 -0.0449 -0.7702 0.0147 0.0069
ε∞ 2.418586 2.462176 2.516464 -0.001961 -0.088925 0.007770
F1 -0.00053 -0.04099 0.02085
F2 0.00399 -0.01903 0.00788
F3 0.02114 -0.01968 0.01653
F4 -0.01091 0.00880 0.00188
F5 -0.00173 0.00420 0.00483
F6 -0.00460 -0.00339 0.00809
F7 -0.01208 0.01006 0.02352
F8 0.00603 -0.00483 -0.00154
F9 0.00592 0.00616 0.05483
F10 -0.00567 -0.00751 -0.04590
F11 0.00594 -0.01126 -0.02425
F12 0.00093 0.00284 -0.02369
F13 0.05027 -0.00944 0.00758
F14 0.03016 0.03031 0.04265
F15 -0.03098 -0.01206 -0.02752
F16 0.00418 -0.04928 0.01326
F17 -0.01687 0.02747 -0.01948
F18 0.00091 0.00586 -0.00079
F19 -0.03472 0.00229 0.02450
F20 0.00107 -0.02107 -0.03475
F21 -0.00103 0.00627 0.00197
F22 0.00122 0.00860 0.02573
F23 -0.00256 0.00669 0.02471
F24 0.02837 0.01610 0.02822
F25 0.00566 -0.00469 0.00888
F26 -0.00750 0.04591 -0.01918
F27 0.00261 0.05790 -0.01438
F28 -0.03225 -0.02065 -0.02913
F29 0.00359 0.01156 0.03180
F30 0.00881 -0.02123 -0.00577
F31 0.00071 -0.00768 -0.00653
F32 0.01618 -0.02255 0.02956
F33 0.00165 -0.00416 -0.03326
F34 0.00064 -0.00619 0.00264
F35 0.01660 0.03589 0.00105
F36 0.00023 -0.00144 0.02569
Mg1 0.00642 0.01365 0.00696
Mg2 -0.00496 0.00231 0.00297
Mg3 0.05351 0.00604 -0.06994
Mg4 -0.00152 0.00848 -0.00998
K1 -0.01312 0.00846 -0.01667
K2 -0.00649 0.03249 -0.01918
K3 0.00952 0.00056 -0.00829
K4 0.01903 -0.00375 0.01403
K5 -0.00508 0.01140 0.00306
K6 -0.00132 -0.00723 -0.00223
K7 0.01333 -0.02483 0.01870
K8 -0.01640 0.01964 -0.01176
K9 -0.00095 0.00160 -0.00257
K10 0.00043 -0.01171 -0.00145
K11 -0.00423 -0.01482 0.00217
K12 -0.00248 0.02073 -0.00211
Zn1 -0.06826 0.03903 -0.05595
Zn2 -0.00788 -0.00023 0.01155
Zn3 -0.00192 -0.00812 0.00048
Sn1 -0.00809 -0.08489 0.08130
Sn2 0.04030 0.06514 -0.04398
Sn3 -0.03839 -0.07766 -0.02156
Sn4 0.02776 0.06291 -0.00521
Sn5 -0.04462 -0.05896 0.00850

strain xz +2%
stress -0.0273 -0.0314 -0.0484 -0.0167 0.7302 0.0741
ε∞ 2.419337 2.462976 2.525294 -0.002779 -0.088930 0.010227
F1 -0.00942 0.00071 0.00125
F2 0.00881 -0.00629 0.01380
F3 -0.00949 -0.01748 0.00117
F4 -0.00012 0.00611 -0.00042
F5 -0.00106 0.00431 0.00571
F6 0.00220 0.00296 0.00535
F7 -0.00490 0.01041 0.02249
F8 -0.00450 -0.00961 -0.01028
F9 -0.03004 -0.01091 -0.04470
F10 0.00127 0.00201 0.02655
F11 -0.02510 -0.02350 0.00780
F12 -0.01201 -0.00898 0.01424
F13 -0.00297 -0.05235 0.11873
F14 -0.05895 -0.02482 -0.04912
F15 0.06041 0.02883 0.04258
F16 0.01059 -0.00017 0.01179
F17 -0.01498 0.03062 -0.05446
F18 -0.00407 0.00306 -0.04322
F19 0.02284 0.03035 0.08101
F20 0.02626 0.01435 -0.02853
F21 0.00489 0.01209 -0.00139
F22 0.00747 0.00374 -0.00782
F23 0.01966 0.00726 -0.01043
F24 -0.05992 -0.02788 -0.04480
F25 0.01318 -0.00349 0.01570
F26 0.00257 0.00416 -0.00211
F27 -0.01007 0.00199 -0.01461
F28 0.06436 0.02630 0.04590
F29 -0.01209 -0.01363 0.03373
F30 0.00489 -0.00691 0.00374
F31 -0.01545 0.00091 0.00212
F32 0.02947 -0.03112 0.04527
F33 -0.01665 -0.00919 0.02017
F34 -0.00228 -0.00090 -0.00598
F35 0.01048 0.00326 -0.00594
F36 0.00908 0.01248 -0.01498
Mg1 0.00266 0.00244 -0.00357
Mg2 -0.00336 0.00642 0.00291
Mg3 0.05652 -0.04742 0.01528
Mg4 -0.00432 0.00219 -0.01602
K1 0.00427 0.00055 0.01412
K2 0.01144 0.00369 0.02238
K3 0.00543 -0.00717 0.01758
K4 -0.01067 -0.00294 -0.01327
K5 -0.00888 0.00265 -0.00996
K6 0.00264 0.00177 -0.00818
K7 -0.02871 -0.00590 -0.02059
K8 0.01081 0.01330 0.01546
K9 0.00107 -0.00115 0.00173
K10 -0.00869 -0.00265 -0.00137
K11 0.00488 0.00461 0.00624
K12 0.01336 0.00346 0.00119
Zn1 -0.05930 0.05747 -0.05733
Zn2 -0.00480 -0.00416 -0.00109
Zn3 0.00660 -0.00948 -0.00388
Sn1 0.04794 0.01054 -0.14459
Sn2 -0.08744 -0.04216 -0.08078
Sn3 0.05748 0.04936 0.07007
Sn4 -0.10723 -0.04253 -0.01837
Sn5 0.09387 0.04846 0.03136

strain xz -2%
stress -0.0239 -0.0031 -0.0126 0.0194 -0.7328 -0.0642
ε∞ 2.419590 2.460237 2.515617 0.002123 -0.093076 0.008497
F1 0.00968 0.00046 -0.00052
F2 -0.00958 0.00608 -0.01441
F3 0.01084 0.02009 0.00078
F4 0.00158 -0.00788 0.00070
F5 0.00100 -0.00380 -0.00506
F6 -0.00283 -0.00276 -0.00526
F7 0.00319 -0.00852 -0.02125
F8 0.00530 0.00843 0.00889
F9 0.03296 0.00955 0.04739
F10 -0.00138 -0.00032 -0.02773
F11 0.02269 0.02464 -0.00960
F12 0.01166 0.01044 -0.01527
F13 -0.00677 0.04924 -0.11998
F14 0.06369 0.02772 0.04723
F15 -0.06192 -0.03080 -0.04070
F16 -0.01242 0.00307 -0.01352
F17 0.01654 -0.02724 0.04944
F18 0.00601 -0.00554 0.03881
F19 -0.03368 -0.03266 -0.08309
F20 -0.02058 -0.01499 0.02359
F21 -0.00455 -0.01187 0.00290
F22 -0.00456 -0.00334 0.00676
F23 -0.01777 -0.00675 0.01067
F24 0.06257 0.02915 0.04381
F25 -0.01481 0.00370 -0.01653
F26 -0.00175 -0.00661 0.00158
F27 0.01143 -0.00497 0.01427
F28 -0.06695 -0.02946 -0.04521
F29 0.00808 0.01212 -0.02871
F30 -0.00472 0.00480 -0.00178
F31 0.01571 -0.00049 -0.00140
F32 -0.03191 0.02811 -0.03930
F33 0.01602 0.00950 -0.01968
F34 0.00100 -0.00084 0.00549
F35 -0.00911 -0.00162 0.00487
F36 -0.00911 -0.01285 0.01571
Mg1 -0.00338 -0.00383 0.00245
Mg2 0.00273 -0.00685 -0.00264
Mg3 -0.05961 0.05100 -0.02428
Mg4 0.00597 -0.00414 0.01820
K1 -0.00671 -0.00157 -0.01472
K2 -0.01479 -0.00577 -0.02267
K3 -0.00317 0.00628 -0.01511
K4 0.01292 0.00408 0.01360
K5 0.00937 -0.00112 0.00923
K6 -0.00297 -0.00117 0.00796
K7 0.02899 0.00657 0.02267
K8 -0.01113 -0.01385 -0.01459
K9 -0.00191 0.00081 -0.00121
K10 0.00843 0.00196 0.00091
K11 -0.00467 -0.00526 -0.00554
K12 -0.01277 -0.00411 -0.00068
Zn1 0.05747 -0.06351 0.06874
Zn2 0.00478 0.00843 -0.00093
Zn3 -0.00715 0.00924 0.00410
Sn1 -0.03497 0.00214 0.14589
Sn2 0.09795 0.03644 0.08610
Sn3 -0.06423 -0.04508 -0.07541
Sn4 0.11586 0.03703 0.02787
Sn5 -0.10259 -0.04148 -0.04430

strain xy +2%
stress 0.0104 0.0794 -0.0478 -0.0044 0.0685 0.8946
ε∞ 2.419844 2.462063 2.517499 0.001506 -0.089603 0.013116
F1 -0.01617 0.01889 -0.00571
F2 -0.00507 0.00508 -0.00547
F3 -0.00518 0.00733 -0.01554
F4 0.00925 -0.00843 0.00653
F5 0.00551 -0.00063 0.00115
F6 0.00451 -0.00549 0.00459
F7 0.02918 -0.02264 -0.00303
F8 -0.00564 0.00132 -0.00615
F9 -0.05946 -0.05751 -0.00574
F10 0.06070 0.10643 0.00488
F11 0.07201 0.10177 -0.01386
F12 0.02657 0.03081 0.01002
F13 0.01869 0.08090 -0.03530
F14 -0.12125 -0.05648 -0.04518
F15 0.11569 0.06452 0.04278
F16 -0.02651 0.02249 -0.00589
F17 -0.01973 0.02750 -0.03574
F18 -0.05038 0.06977 -0.03100
F19 0.00699 0.03295 0.03912
F20 -0.00862 0.01315 0.00252
F21 0.00130 -0.00140 0.00917
F22 -0.06808 -0.08193 0.00168
F23 -0.02320 -0.05241 -0.00288
F24 -0.12166 -0.05994 -0.04626
F25 -0.01251 0.00885 -0.01128
F26 0.03288 -0.04626 0.00911
F27 0.02365 -0.02677 -0.00215
F28 0.14345 0.07522 0.04911
F29 0.00483 -0.00705 0.01488
F30 0.03390 -0.03564 0.00033
F31 -0.01757 0.00699 0.00327
F32 0.03569 -0.03219 0.04095
F33 0.03618 0.05959 0.00262
F34 -0.01489 -0.01529 -0.00083
F35 -0.04320 -0.01433 -0.01306
F36 -0.01792 -0.03062 -0.01295
Mg1 -0.01969 -0.02146 -0.00002
Mg2 0.00026 0.00016 0.00747
Mg3 -0.02529 0.01989 -0.07192
Mg4 0.00123 -0.01449 0.00010
K1 -0.01788 -0.01194 0.01302
K2 -0.02086 -0.00772 0.00834
K3 0.00956 -0.02524 -0.00050
K4 0.01692 0.01319 -0.01203
K5 -0.00396 0.02250 -0.00732
K6 0.01411 0.02436 0.00414
K7 0.00156 0.01192 -0.00877
K8 -0.00605 -0.03502 0.01273
K9 -0.00250 0.00103 0.00034
K10 0.00328 -0.00694 -0.00217
K11 0.00278 -0.01093 -0.00012
K12 0.00057 0.00636 0.00416
Zn1 -0.00118 -0.08201 0.06741
Zn2 0.03188 0.04970 -0.00270
Zn3 0.03153 0.04493 0.00285
Sn1 0.02848 -0.14250 0.00194
Sn2 -0.03435 -0.14965 -0.00463
Sn3 -0.02024 0.14033 0.02791
Sn4 -0.01503 -0.11474 0.00247
Sn5 0.00095 0.10967 0.01223

strain xy -2%
stress -0.0846 -0.1656 0.0138 0.0008 -0.0701 -0.9072
ε∞ 2.419096 2.461103 2.523369 -0.002184 -0.092439 0.005579
F1 0.01430 -0.01514 0.00475
F2 0.00500 -0.00549 0.00539
F3 0.00534 -0.00477 0.01500
F4 -0.00747 0.00685 -0.00489
F5 -0.00504 0.00094 -0.00062
F6 -0.00458 0.00518 -0.00443
F7 -0.02905 0.02276 0.00283
F8 0.00593 -0.00230 0.00447
F9 0.06517 0.06433 0.00719
F10 -0.06964 -0.11435 -0.00657
F11 -0.08103 -0.11358 0.01222
F12 -0.03137 -0.03237 -0.01262
F13 -0.02363 -0.08226 0.03815
F14 0.13151 0.06783 0.05071
F15 -0.12518 -0.07483 -0.04899
F16 0.02240 -0.01844 0.00181
F17 0.01756 -0.02324 0.03906
F18 0.04324 -0.05982 0.03202
F19 -0.00707 -0.03223 -0.04100
F20 0.01164 -0.01253 -0.00300
F21 -0.00125 0.00127 -0.00791
F22 0.07774 0.09426 -0.00202
F23 0.03006 0.05605 0.00370
F24 0.13171 0.06959 0.05308
F25 0.01238 -0.00936 0.01183
F26 -0.03067 0.04037 -0.01114
F27 -0.02053 0.02220 0.00318
F28 -0.15555 -0.08769 -0.05585
F29 -0.00510 0.00321 -0.01594
F30 -0.03231 0.03154 0.00301
F31 0.01799 -0.00728 -0.00360
F32 -0.03342 0.02771 -0.04203
F33 -0.04352 -0.06477 -0.00301
F34 0.01460 0.01525 0.00034
F35 0.04720 0.02125 0.01282
F36 0.02230 0.03200 0.01554
Mg1 0.02106 0.02231 -0.00079
Mg2 -0.00053 -0.00084 -0.00690
Mg3 0.02506 -0.01512 0.06558
Mg4 -0.00049 0.01399 0.00174
K1 0.01573 0.01247 -0.01303
K2 0.01674 0.00826 -0.00790
K3 -0.00691 0.02470 0.00206
K4 -0.01481 -0.01372 0.01183
K5 0.00519 -0.02141 0.00700
K6 -0.01272 -0.02433 -0.00430
K7 -0.00124 -0.01299 0.01095
K8 0.00703 0.03380 -0.01234
K9 0.00118 -0.00134 0.00027
K10 -0.00339 0.00665 0.00111
K11 -0.00322 0.01013 0.00089
K12 0.00086 -0.00737 -0.00299
Zn1 -0.00231 0.08296 -0.06118
Zn2 -0.03633 -0.04889 0.00253
Zn3 -0.03520 -0.04960 -0.00254
Sn1 -0.01848 0.13880 -0.00846
Sn2 0.05644 0.14751 0.01177
Sn3 0.00219 -0.13562 -0.03115
Sn4 0.03126 0.11040 0.00633
Sn5 -0.01679 -0.10284 -0.02437
```

For the strain xx, ε∞ xx has the slope (2.414149 − 2.424830)/0.02 = -0.5340. The slope of the inverse is −ε∞⁻¹ (slope) ε∞⁻¹. Here and for the indices, ε∞ is the unstrained one of the permittivity's run, from a mesh of 3×2×2, whose xx, yy, zz, yz, xz and xy are 2.4215, 2.4638, 2.5226, -0.0002, -0.0911, 0.0097. With the light's pairs xx, yy, zz, yz, xz and xy as rows and the strains as columns, and averaged over the symmetry, p with the atoms held is:

```
 0.091   0.149   0.155  -0.007   0.000  -0.004
 0.130   0.092   0.144   0.004  -0.011  -0.004
 0.147   0.148   0.095  -0.031  -0.039   0.022
-0.006   0.012  -0.014  -0.014   0.020  -0.016
-0.003  -0.015  -0.022   0.017  -0.019  -0.011
 0.009  -0.008   0.023  -0.014  -0.006  -0.032
```

The strain's forces shift the atoms by the inverse of the force constants times those forces, and the Raman tensors turn the shifts into a further change of ε∞, 4π/V times their product. That adds:

```
 0.086   0.081   0.050  -0.004   0.025   0.012
 0.056   0.091   0.049  -0.002   0.005   0.005
 0.064   0.095   0.095  -0.015   0.004   0.047
 0.016   0.002  -0.021   0.019   0.006  -0.015
-0.006  -0.024  -0.032   0.016   0.007   0.003
 0.011  -0.009   0.022  -0.006   0.007   0.027
```

So the whole tensor is:

```
 0.177   0.231   0.206  -0.011   0.025   0.008
 0.186   0.183   0.192   0.003  -0.006   0.001
 0.210   0.243   0.190  -0.047  -0.035   0.070
 0.010   0.013  -0.035   0.006   0.025  -0.030
-0.009  -0.039  -0.054   0.033  -0.011  -0.008
 0.020  -0.017   0.045  -0.020   0.000  -0.005
```

The strain yy was repeated from a mesh of 4×3×3, which returned these values of ε∞ for its two senses:

```
2.411475 2.456706 2.511281 -0.000865 -0.089310 0.010116
2.429169 2.467968 2.530318 0.000595 -0.092434 0.009261
```

Its largest entry is p₃₂ = 0.243. The tests of the frequencies move the ions' part by up to 0.0003, and the Raman tensors' error by up to 0.0156. That repeat moves its column by up to 0.0006. In quadrature, and rounded up, that is ±0.016. The cutoff and the size of the strains weren't tested.

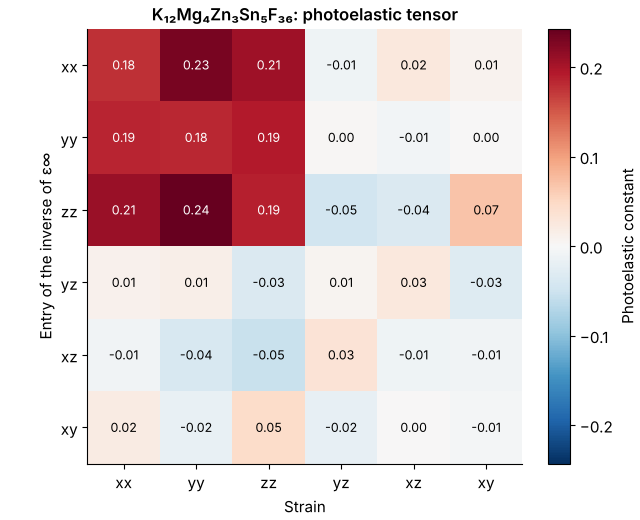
The photoelastic constants of polymorph S57 of K12Mg4Zn3Sn5F36, with the atoms free: the change of each entry of the inverse of ε∞ for each strain.

The same stresses and forces give the elastic constants in GPa, with the atoms free:

```
86.3  24.8  24.4   2.3  -5.4  -2.3
24.8  79.8  28.4   1.1  -3.5   0.9
24.4  28.4  92.4   5.3  -4.5   0.8
 2.3   1.1   5.3  26.0  -0.8  -3.7
-5.4  -3.5  -4.5  -0.8  25.2   2.2
-2.3   0.9   0.8  -3.7   2.2  26.2
```

Their inverse gives the strains for a pressure of 1 GPa as -0.7709, -0.7967, -0.6661, 0.2323, -0.3924, 0.0471%. Through p, ε∞ then changes by 0.02794, 0.02519 and 0.03070 along x, y and z, and over 2n that is 0.00898, 0.00802 and 0.00967 in the index for each GPa.

Sound bends light in proportion to n⁶p²/ρv³. The density ρ is 3884 kg/m³, and the speed v of a compression along each axis, taken as √(C/ρ) with that axis's own constant, is 4714, 4533 and 4876 m/s. With the light's polarisation as rows and the sound's direction as columns, the figures in 10⁻¹⁵ s³/kg are:

```
1.09  2.09  1.33
1.27  1.39  1.23
1.75  2.62  1.28
```

That leaves out the coupling to shear waves along an axis of low symmetry.

The error bars are numerical, and rounded up. They leave out the functional's own error, which is usually the larger, and all effects of temperature.

```
Our DFT code, r²SCAN+rVV10, the stress and forces of a strained cell: 60 atoms (P1 at rest), 4×3×3 k-points, 500 eV, 24 s (median of 12 runs) on one NVIDIA GB200 GPU
Our DFT code, r²SCAN, ε∞ of a strained cell: 60 atoms (P1 at rest), 3×2×2 k-points, 500 eV, 78 s (median of 12 runs) on one NVIDIA GB200 GPU
Our DFT code, r²SCAN, ε∞ of a strained cell, from a finer mesh: 60 atoms (P1 at rest), 4×3×3 k-points, 500 eV, 4.6 min (median of 2 runs) on one NVIDIA H100 GPU
```
